# Native point defects: Lu6GeAu, polymorph F1

Lu6GeAu is treated as an alloy, with no charges.

## The set-up

The host is state F1-1, which belongs to polymorph F1. Its space group is Pmc2_1, with 32 atoms in its smallest cell. Only one of the polymorph's orderings was used, and it stands for orderings with 87% of the weight at 300 K.

Each defect is put in a supercell of 64 atoms, whose edges are 11.65, 11.65 and 12.47 Å and whose angles are 90.0°, 90.0° and 103.7°. A defect lies 11.65 Å from its nearest image. The supercell's vectors are the rows (−1, −1, 0), (−1, 1, 0) and (0, 0, −1) in the small cell's. The cell is held at the perfect crystal's size and shape, as suits a dilute defect, and all the atoms move, with no symmetry imposed.

The energies are from VASP in r²SCAN+rVV10, with plane waves to 330 eV and lighter PAW datasets than the crystal's own relaxation had, as is usual for supercells. The supercell's k-mesh is 2×2×2, with a Gaussian smearing of 0.1 eV. The atoms are relaxed on it. A mesh with one more point along each axis then gives the energies that are used, and the difference measures their error. VASP's output for the small cell, with these settings, ended as follows.

```
       N       E                     dE             d eps       ncg     rms          rms(c)
...
DAV:   6    -0.116797229018E+04   -0.12224E-01   -0.36535E-02 15650   0.351E+00    0.220E-01
DAV:   7    -0.116797716740E+04   -0.48772E-02   -0.27994E-02 15680   0.142E+00    0.132E-01
DAV:   8    -0.116797844241E+04   -0.12750E-02   -0.17839E-02 17500   0.638E-01    0.143E-01
DAV:   9    -0.116797843522E+04    0.71909E-05   -0.21701E-03 15470   0.543E-01    0.998E-02
DAV:  10    -0.116797896735E+04   -0.53214E-03   -0.36911E-04 17600   0.535E-01    0.489E-02
DAV:  11    -0.116797914466E+04   -0.17731E-03   -0.10310E-03 13920   0.210E-01    0.346E-02
DAV:  12    -0.116797919889E+04   -0.54230E-04   -0.41942E-04 11630   0.717E-02    0.329E-02
DAV:  13    -0.116797919390E+04    0.49857E-05   -0.30629E-05  8230   0.190E-02
   1 F= -.11679792E+04 E0= -.11679042E+04  d E =-.149935E+00

  free  energy   TOTEN  =     -1167.97919390 eV
  energy  without entropy=    -1167.82925879  energy(sigma->0) =    -1167.90422635
```

The perfect supercell's runs took 236 min of wall time on 16 CPU cores. VASP's last iterations for it, and its energy in eV, were these.

```
       N       E                     dE             d eps       ncg     rms          rms(c)
...
DAV:   2    -0.233605607805E+04    0.10458E+00   -0.95691E-01 18696   0.138E+01    0.109E+00
DAV:   3    -0.233599392401E+04    0.62154E-01   -0.27757E-01 18400   0.553E+00    0.422E-01
DAV:   4    -0.233599332866E+04    0.59536E-03   -0.98334E-02 17960   0.182E+00    0.133E-01
DAV:   5    -0.233599438130E+04   -0.10526E-02   -0.16310E-02 18112   0.877E-01    0.116E-01
DAV:   6    -0.233599434009E+04    0.41212E-04   -0.25801E-03 14640   0.385E-01    0.819E-02
DAV:   7    -0.233599427976E+04    0.60329E-04   -0.10179E-03 10544   0.304E-01
   1 F= -.23359943E+04 E0= -.23358363E+04  d E =-.315948E+00

  free  energy   TOTEN  =     -2335.99427976 eV
  energy  without entropy=    -2335.67833168  energy(sigma->0) =    -2335.83630572
```

With the second sampling of k, which measures the error of the first, it gave this.

```
   1 F= -.23359700E+04 E0= -.23358212E+04  d E =-.297641E+00
```

With these settings the largest force in the small cell was 0.067 eV/Å, so its atoms were relaxed again, which left 0.031 eV/Å on a 5×4×3 mesh. All the work on the small cell took 13 min of wall time on 60 CPU cores. The perfect supercell's energy is −2335.8363 eV, or −36.4974 eV per atom, against −1167.9042/32 = −36.4970 from the small cell on that mesh. On the denser mesh the supercell's is −2335.8212 eV, which is the one that the defects are compared with. The runs have no spin.

A defect's formation energy is

E_f = E_defect − E_perfect − Σ n_i μ_i,

where n_i atoms of element i are added from a reservoir at the chemical potential μ_i. With no gap to speak of in these runs, the electrons screen any charge, so only neutral cells are needed.

## The chemical potentials

The potentials must add up to the crystal's energy, and mustn't be so high that another phase would grow instead. From the competing phases that the structure search had relaxed in its learned potential, those that bound this region were picked, with the pure elements, and calculated with the supercells' settings. Each takes the form that that potential puts lowest at 0 K, or a nearly equal one, so molecular elements are solids or lone molecules with no thermal energy. A phase whose cell had already been relaxed in DFT, for the crystal's stability, keeps that cell, and only its atoms move.

VASP's last line for each phase is this, with the cell that it's for.

```
Lu8Au4          1 F= -.50866784E+03 E0= -.50865139E+03  d E =-.328938E-01
Ge6Lu10         1 F= -.47005388E+03 E0= -.47003585E+03  d E =-.360714E-01
Au1             1 F= -.50386404E+02 E0= -.50385856E+02  d E =-.109578E-02
Lu2             1 F= -.74594403E+02 E0= -.74586961E+02  d E =-.148844E-01
Ge2             1 F= -.27568360E+02 E0= -.27568359E+02  d E =-.189328E-05
```

A phase's energy is its E0 over its atoms, and its formation energy is that less the pure elements' in the same proportions. For the crystal that is −36.4970 − (0.1250 × (−13.7842) + 0.7500 × (−37.2935) + 0.1250 × (−50.3859)) = −0.506 eV per atom.

| Phase | Space group | Energy (eV/atom) | Formation energy (eV/atom) | In the learned potential | Source | Wall time |
|---|---|---|---|---|---|---|
| Lu₂Au | Pnma | −42.3876 | −0.730 | −0.663 | DFT | 6 min on 16 CPU cores, with the cell held |
| Lu₅Ge₃ | P6_3/mcm | −29.3772 | −0.900 | −0.854 | DFT | 4 min on 60 CPU cores, with the cell held |
| Au | Fm-3m | −50.3859 | 0.000 | 0.000 | DFT | 22 s on 16 CPU cores, with the cell held |
| Lu | P6_3/mmc | −37.2935 | 0.000 | 0.000 | DFT | 4 min on 16 CPU cores, with the cell's relaxation |
| Ge | Fd-3m | −13.7842 | 0.000 | 0.000 | DFT | 2 min on 16 CPU cores, with the cell's relaxation |
| Lu₆GeAu | Pmc2_1 | −36.4970 | −0.506 |  | DFT |  |

With these settings the crystal lies 68 meV per atom above a mixture of Lu₂Au, Lu₅Ge₃ and Lu, so no chemical potentials make it stable. A choice has to be made, and the one made here is to raise every other phase by those 68 meV per atom. The crystal then just touches that mixture, and the potentials can move only as far as the mixture's own can. This describes a metastable crystal that is kept from splitting, and a potential can exceed its pure element's by that much.

Writing Δμ for a potential less the pure element's, the crystal requires 0.1250 Δμ(Ge) + 0.7500 Δμ(Lu) + 0.1250 Δμ(Au) = −0.506 eV. The region's corners are these, in eV.

| Δμ(Ge) | Δμ(Lu) | Δμ(Au) | Phases that it touches |
|---|---|---|---|
| −2.33 | 0.07 | −2.12 | Lu₂Au, Lu₅Ge₃, Lu |

So the neighbouring phases leave the potentials no room, and there is only one condition, fixed by those rival phases.

## Choosing each defect's site

The small cell has 12 distinct sites. Its vectors are (0.000, 0.000, 7.193), (9.162, 0.000, 0.000) and (0.000, 12.468, 0.000) Å.

| Site | Fractional coordinates | In the small cell | Nearest atom (Å) |
|---|---|---|---|
| Ge1 | 0.359 0.500 0.167 | 2 |  |
| Ge2 | 0.610 0.000 0.913 | 2 |  |
| Lu1 | 0.590 0.698 0.285 | 4 |  |
| Lu2 | 0.549 0.305 0.797 | 4 |  |
| Lu3 | 0.204 0.500 0.950 | 2 |  |
| Lu4 | 0.745 0.000 0.168 | 2 |  |
| Lu5 | 0.467 0.192 0.533 | 4 |  |
| Lu6 | 0.406 0.798 0.046 | 4 |  |
| Lu7 | 0.798 0.000 0.702 | 2 |  |
| Lu8 | 0.747 0.500 0.581 | 2 |  |
| Au1 | 0.680 0.000 0.392 | 2 |  |
| Au2 | 0.366 0.500 0.638 | 2 |  |

No interstitial was tried. Every vacancy and antisite was first relaxed, shaken and neutral, in the potential PET-OMat, with the far atoms held, and the lowest site of each kind went on to DFT. The table gives the energy that it returned for each, in eV, with a star where the relaxation hadn't ended. The perfect supercell's was −303.887.

| Defect | Sites | Chosen |
|---|---|---|
| Ge vacancy | Ge1 −296.822; Ge2 −296.912 | Ge2 |
| Ge-on-Lu antisite | Lu1 −304.287; Lu2 −303.882; Lu3 −304.055; Lu4 −304.012; Lu5 −304.097; Lu6 −303.969; Lu7 −304.076; Lu8 −303.877 | Lu1 |
| Ge-on-Au antisite | Au1 −305.055; Au2 −305.165 | Au2 |
| Lu vacancy | Lu1 −297.845; Lu2 −297.545; Lu3 −297.439; Lu4 −297.708; Lu5 −297.769; Lu6 −297.547; Lu7 −297.469; Lu8 −297.699 | Lu1 |
| Lu-on-Ge antisite | Ge1 −300.550; Ge2 −300.439 | Ge1 |
| Lu-on-Au antisite | Au1 −301.767; Au2 −301.749 | Au1 |
| Au vacancy | Au1 −298.046; Au2 −298.130 | Au2 |
| Au-on-Ge antisite | Ge1 −302.580; Ge2 −302.479 | Ge1 |
| Au-on-Lu antisite | Lu1 −303.344; Lu2 −302.999; Lu3 −302.823; Lu4 −303.145; Lu5 −303.131; Lu6 −303.070; Lu7 −302.918; Lu8 −302.782 | Lu1 |

Together these 36 relaxations took 43 s of wall time on 60 CPU cores.

## The defects, one by one

Each energy's error bar adds these in quadrature, in this order: its change with the second sampling of k, and the energy that the optimiser still expected to gain, or that of the last three steps where a large force was left. The sum goes up to the next 0.01 eV, unless it's within 0.003 eV of the one below, and is never under 0.01 eV. In VASP's lines F is the free energy and E0 the energy without smearing, which is the one used, and the count of steps starts again whenever the program did.

### The Ge vacancy, on site Ge2

#### Charge 0

VASP printed this energy after each step of the relaxation, in eV, and then these last iterations.

```
   1 F= -.23193009E+04 E0= -.23191477E+04  d E =-.306458E+00
   1 F= -.23193907E+04 E0= -.23192388E+04  d E =-.231939E+04
   2 F= -.23194209E+04 E0= -.23192724E+04  d E =-.231942E+04
   3 F= -.23194484E+04 E0= -.23192991E+04  d E =-.231945E+04
   4 F= -.23194431E+04 E0= -.23192934E+04  d E =-.231944E+04
   5 F= -.23194550E+04 E0= -.23193060E+04  d E =-.231945E+04
   6 F= -.23194515E+04 E0= -.23193047E+04  d E =-.231945E+04
   7 F= -.23194586E+04 E0= -.23193113E+04  d E =-.231946E+04
   8 F= -.23194581E+04 E0= -.23193110E+04  d E =-.231946E+04
   9 F= -.23194602E+04 E0= -.23193136E+04  d E =-.231946E+04
  10 F= -.23194604E+04 E0= -.23193137E+04  d E =-.231946E+04
  11 F= -.23194617E+04 E0= -.23193149E+04  d E =-.231946E+04
  12 F= -.23194613E+04 E0= -.23193144E+04  d E =-.231946E+04
  13 F= -.23194617E+04 E0= -.23193149E+04  d E =-.231946E+04
  14 F= -.23194616E+04 E0= -.23193148E+04  d E =-.231946E+04
   1 F= -.23194619E+04 E0= -.23193150E+04  d E =-.293782E+00

       N       E                     dE             d eps       ncg     rms          rms(c)
...
DAV:   2    -0.231949514405E+04    0.89815E-01   -0.65604E-01 18448   0.109E+01    0.873E-01
DAV:   3    -0.231946201698E+04    0.33127E-01   -0.16226E-01 18216   0.759E+00    0.366E-01
DAV:   4    -0.231946133881E+04    0.67816E-03   -0.73730E-02 18064   0.207E+00    0.129E-01
DAV:   5    -0.231946198496E+04   -0.64614E-03   -0.14631E-02 18344   0.113E+00    0.112E-01
DAV:   6    -0.231946195420E+04    0.30754E-04   -0.27170E-03 14184   0.370E-01    0.762E-02
DAV:   7    -0.231946192756E+04    0.26645E-04   -0.10653E-03 10992   0.273E-01
   1 F= -.23194619E+04 E0= -.23193150E+04  d E =-.293782E+00

  free  energy   TOTEN  =     -2319.46192756 eV
  energy  without entropy=    -2319.16814538  energy(sigma->0) =    -2319.31503647
```

It started from PET-OMat's structure, slightly shaken. In 16 steps F fell by 0.16 eV, E0 ended at −2319.3150 eV, and the largest force ended at 0.043 eV/Å. The relaxation and the second sampling of k took 374 min of wall time on 16 CPU cores.

Its atoms are Ge 1 to 7, Lu 8 to 55 and Au 56 to 63. These are the relaxed atoms nearest to the defect, and any others that moved far.

| Atom | From the defect (Å) | Offset x, y, z (Å) | Moved (Å) |
|---|---|---|---|
| Lu39 | 2.50 | 0.00 −1.06 −2.26 | 0.38 |
| Lu22 | 2.66 | 1.78 0.52 1.90 | 0.24 |
| Lu45 | 2.66 | −1.78 0.54 1.90 | 0.24 |
| Lu52 | 2.81 | 0.00 −2.55 1.19 | 0.19 |
| Lu18 | 2.86 | 1.85 1.68 −1.39 | 0.08 |
| Lu41 | 2.86 | −1.85 1.68 −1.39 | 0.08 |
| Lu49 | 3.38 | −3.02 −1.45 −0.43 | 0.22 |
| Lu9 | 3.38 | 3.02 −1.45 −0.43 | 0.22 |
| Lu37 | 3.52 | 0.00 3.37 0.99 | 0.22 |
| Ge4 | 4.14 | 0.00 2.15 3.53 | 0.07 |
| Ge7 | 4.14 | 0.00 2.19 −3.52 | 0.08 |
| Lu15 | 4.50 | 0.01 −0.91 4.41 | 0.18 |
| Au62 | 4.88 | 0.00 −3.82 −3.04 | 0.06 |
| Lu10 | 4.94 | −2.75 −2.39 3.33 | 0.13 |

E_defect − E_perfect = −2319.3150 − (−2335.8363) = 16.521 eV.

With the second sampling of k the same atoms gave this.

```
   1 F= -.23194342E+04 E0= -.23192881E+04  d E =-.292110E+00
```

There the difference is −2319.2881 − (−2335.8212) = 16.533 eV, which is the one used, as that mesh is denser. The error bar is √(0.012² + 0.001²), which is rounded to 0.01 eV.

Against the pure elements, E_f = 16.533 + (−13.784) = 2.75 ± 0.01 eV. It becomes 2.75 + (−2.33) = 0.42 eV when fixed by the rival phases.

### The Ge-on-Lu antisite, on site Lu1

#### Charge 0

VASP printed this energy after each step of the relaxation, in eV, and then these last iterations.

```
   1 F= -.23124357E+04 E0= -.23122861E+04  d E =-.299204E+00
   1 F= -.23125173E+04 E0= -.23123695E+04  d E =-.231252E+04
   2 F= -.23125376E+04 E0= -.23123893E+04  d E =-.231254E+04
   3 F= -.23125490E+04 E0= -.23124003E+04  d E =-.231255E+04
   4 F= -.23125560E+04 E0= -.23124070E+04  d E =-.231256E+04
   5 F= -.23125629E+04 E0= -.23124143E+04  d E =-.231256E+04
   6 F= -.23125622E+04 E0= -.23124143E+04  d E =-.231256E+04
   7 F= -.23125656E+04 E0= -.23124178E+04  d E =-.231257E+04
   8 F= -.23125667E+04 E0= -.23124187E+04  d E =-.231257E+04
   9 F= -.23125682E+04 E0= -.23124203E+04  d E =-.231257E+04
   1 F= -.23125680E+04 E0= -.23124201E+04  d E =-.295838E+00
   1 F= -.23125687E+04 E0= -.23124208E+04  d E =-.295819E+00

       N       E                     dE             d eps       ncg     rms          rms(c)
...
DAV:   2    -0.231259907487E+04    0.11410E+00   -0.76196E-01 18168   0.112E+01    0.869E-01
DAV:   3    -0.231256856115E+04    0.30514E-01   -0.17853E-01 18088   0.723E+00    0.367E-01
DAV:   4    -0.231256812754E+04    0.43360E-03   -0.73990E-02 17780   0.211E+00    0.134E-01
DAV:   5    -0.231256872918E+04   -0.60164E-03   -0.15642E-02 18512   0.105E+00    0.105E-01
DAV:   6    -0.231256877908E+04   -0.49900E-04   -0.33493E-03 15872   0.385E-01    0.760E-02
DAV:   7    -0.231256872326E+04    0.55818E-04   -0.81405E-04  9872   0.336E-01
   1 F= -.23125687E+04 E0= -.23124208E+04  d E =-.295819E+00

  free  energy   TOTEN  =     -2312.56872326 eV
  energy  without entropy=    -2312.27290404  energy(sigma->0) =    -2312.42081365
```

It started from PET-OMat's structure, slightly shaken. In 12 steps F fell by 0.13 eV, E0 ended at −2312.4208 eV, and the largest force ended at 0.021 eV/Å. The relaxation and the second sampling of k took 248 min of wall time on 16 CPU cores.

Its atoms are Ge 1 to 9, Lu 10 to 56 and Au 57 to 64. These are the relaxed atoms nearest to the defect, and any others that moved far.

| Atom | From the defect (Å) | Offset x, y, z (Å) | Moved (Å) |
|---|---|---|---|
| Ge9 (the defect's) | 0.00 | 0.00 0.00 0.00 | 0.32 |
| Ge5 | 2.82 | −1.94 −1.47 −1.42 | 0.07 |
| Au64 | 2.87 | −1.71 0.91 2.12 | 0.30 |
| Lu42 | 3.10 | 0.78 −2.86 −0.93 | 0.12 |
| Lu38 | 3.12 | 2.48 −1.28 1.39 | 0.22 |
| Lu55 | 3.14 | 2.58 0.20 −1.78 | 0.07 |
| Lu44 | 3.14 | 0.85 2.98 −0.51 | 0.18 |
| Lu56 | 3.19 | −1.85 1.59 −2.05 | 0.21 |
| Au61 | 3.39 | 2.87 1.52 0.99 | 0.28 |
| Lu39 | 3.60 | −1.88 −2.86 1.13 | 0.07 |
| Lu29 | 3.70 | −0.18 −1.05 3.55 | 0.10 |
| Lu49 | 3.71 | −3.70 0.04 0.28 | 0.05 |
| Lu52 | 3.82 | −0.18 −1.05 −3.67 | 0.11 |
| Lu48 | 3.88 | 0.98 2.24 3.02 | 0.12 |

E_defect − E_perfect = −2312.4208 − (−2335.8363) = 23.416 eV.

With the second sampling of k the same atoms gave this.

```
   1 F= -.23125546E+04 E0= -.23124135E+04  d E =-.282163E+00
```

There the difference is −2312.4135 − (−2335.8212) = 23.408 eV, which is the one used, as that mesh is denser. The error bar is √(0.008² + 0.000²), which is rounded to 0.01 eV.

Against the pure elements, E_f = 23.408 − (−13.784) + (−37.293) = −0.10 ± 0.01 eV. It becomes −0.10 − (−2.33) + (0.07) = 2.30 eV when fixed by the rival phases.

### The Ge-on-Au antisite, on site Au2

#### Charge 0

VASP printed this energy after each step of the relaxation, in eV, and then these last iterations.

```
   1 F= -.22993409E+04 E0= -.22991864E+04  d E =-.308984E+00
   1 F= -.22994118E+04 E0= -.22992599E+04  d E =-.229941E+04
   2 F= -.22994254E+04 E0= -.22992739E+04  d E =-.229943E+04
   3 F= -.22994402E+04 E0= -.22992885E+04  d E =-.229944E+04
   4 F= -.22994362E+04 E0= -.22992844E+04  d E =-.229944E+04
   5 F= -.22994465E+04 E0= -.22992948E+04  d E =-.229945E+04
   6 F= -.22994479E+04 E0= -.22992967E+04  d E =-.229945E+04
   7 F= -.22994471E+04 E0= -.22992962E+04  d E =-.229945E+04
   8 F= -.22994501E+04 E0= -.22992989E+04  d E =-.229945E+04
   9 F= -.22994503E+04 E0= -.22992993E+04  d E =-.229945E+04
   1 F= -.22994510E+04 E0= -.22992997E+04  d E =-.302481E+00
   1 F= -.22994512E+04 E0= -.22993001E+04  d E =-.302294E+00
   1 F= -.22994517E+04 E0= -.22993005E+04  d E =-.302278E+00

       N       E                     dE             d eps       ncg     rms          rms(c)
...
DAV:   3    -0.229944389056E+04    0.16992E+00   -0.44176E-01 18296   0.139E+01    0.488E-01
DAV:   4    -0.229945067307E+04   -0.67825E-02   -0.14584E-01 18320   0.272E+00    0.168E-01
DAV:   5    -0.229945186758E+04   -0.11945E-02   -0.26694E-02 18112   0.151E+00    0.133E-01
DAV:   6    -0.229945178032E+04    0.87259E-04   -0.50666E-03 16320   0.718E-01    0.962E-02
DAV:   7    -0.229945174651E+04    0.33804E-04   -0.20907E-03 12440   0.251E-01    0.635E-02
DAV:   8    -0.229945165341E+04    0.93100E-04   -0.10376E-03  9640   0.360E-01
   1 F= -.22994517E+04 E0= -.22993005E+04  d E =-.302278E+00

  free  energy   TOTEN  =     -2299.45165341 eV
  energy  without entropy=    -2299.14937574  energy(sigma->0) =    -2299.30051458
```

It started from PET-OMat's structure, slightly shaken. In 13 steps F fell by 0.11 eV, E0 ended at −2299.3005 eV, and the largest force ended at 0.034 eV/Å. The relaxation and the second sampling of k took 257 min of wall time on 16 CPU cores.

Its atoms are Ge 1 to 9, Lu 10 to 57 and Au 58 to 64. These are the relaxed atoms nearest to the defect, and any others that moved far.

| Atom | From the defect (Å) | Offset x, y, z (Å) | Moved (Å) |
|---|---|---|---|
| Ge9 (the defect's) | 0.00 | 0.00 0.00 0.00 | 0.15 |
| Lu55 | 2.85 | 0.00 −0.76 2.75 | 0.16 |
| Lu36 | 2.89 | 1.77 0.86 −2.11 | 0.09 |
| Lu52 | 2.89 | −1.77 0.86 −2.11 | 0.09 |
| Lu57 | 2.91 | 0.00 −2.72 −1.02 | 0.02 |
| Lu51 | 2.94 | 1.80 1.98 1.22 | 0.07 |
| Lu35 | 2.94 | −1.81 1.98 1.22 | 0.07 |
| Lu42 | 3.12 | −2.77 −1.31 0.60 | 0.06 |
| Lu45 | 3.12 | 2.77 −1.31 0.61 | 0.06 |
| Lu38 | 4.07 | 0.00 3.85 −1.31 | 0.02 |
| Ge7 | 4.19 | 0.00 2.41 3.43 | 0.03 |
| Ge3 | 4.47 | 0.00 2.37 −3.78 | 0.04 |
| Lu22 | 4.71 | −2.81 −2.18 −3.09 | 0.07 |
| Lu25 | 4.71 | 2.81 −2.17 −3.10 | 0.07 |

E_defect − E_perfect = −2299.3005 − (−2335.8363) = 36.536 eV.

With the second sampling of k the same atoms gave this.

```
   1 F= -.22994290E+04 E0= -.22992851E+04  d E =-.287750E+00
```

There the difference is −2299.2851 − (−2335.8212) = 36.536 eV, which is the one used, as that mesh is denser. The error bar is √(0.000² + 0.001²), which is rounded to 0.01 eV.

Against the pure elements, E_f = 36.536 − (−13.784) + (−50.386) = −0.07 ± 0.01 eV. It becomes −0.07 − (−2.33) + (−2.12) = 0.14 eV when fixed by the rival phases.

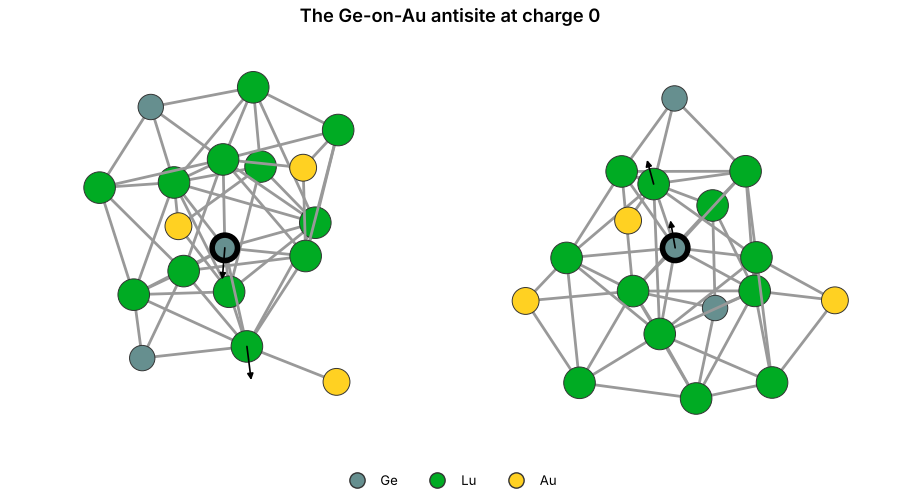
The relaxed atoms within 5.0 Å of the Ge-on-Au antisite at charge 0, in two views. The defect's own atom has a thick black ring. An arrow starts at an atom's new place and shows the move that brought it there, 6 times enlarged, where that is over 0.1 Å.

### The Lu vacancy, on site Lu1

#### Charge 0

VASP printed this energy after each step of the relaxation, in eV, and then these last iterations.

```
   1 F= -.22964504E+04 E0= -.22962928E+04  d E =-.315139E+00
   1 F= -.22965066E+04 E0= -.22963509E+04  d E =-.229651E+04
   2 F= -.22965180E+04 E0= -.22963629E+04  d E =-.229652E+04
   3 F= -.22965338E+04 E0= -.22963783E+04  d E =-.229653E+04
   4 F= -.22965250E+04 E0= -.22963693E+04  d E =-.229653E+04
   5 F= -.22965393E+04 E0= -.22963841E+04  d E =-.229654E+04
   6 F= -.22965375E+04 E0= -.22963821E+04  d E =-.229654E+04
   7 F= -.22965410E+04 E0= -.22963857E+04  d E =-.229654E+04
   8 F= -.22965406E+04 E0= -.22963853E+04  d E =-.229654E+04
   9 F= -.22965415E+04 E0= -.22963863E+04  d E =-.229654E+04
  10 F= -.22965414E+04 E0= -.22963862E+04  d E =-.229654E+04
  11 F= -.22965414E+04 E0= -.22963862E+04  d E =-.229654E+04
  12 F= -.22965416E+04 E0= -.22963865E+04  d E =-.229654E+04
   1 F= -.22965415E+04 E0= -.22963863E+04  d E =-.310462E+00

       N       E                     dE             d eps       ncg     rms          rms(c)
...
DAV:   2    -0.229655598733E+04    0.96809E-01   -0.48686E-01 17864   0.766E+00    0.734E-01
DAV:   3    -0.229654321492E+04    0.12772E-01   -0.12641E-01 17968   0.477E+00    0.317E-01
DAV:   4    -0.229654089701E+04    0.23179E-02   -0.52342E-02 17888   0.232E+00    0.115E-01
DAV:   5    -0.229654162861E+04   -0.73161E-03   -0.11897E-02 17816   0.767E-01    0.102E-01
DAV:   6    -0.229654161757E+04    0.11048E-04   -0.18470E-03 14256   0.263E-01    0.706E-02
DAV:   7    -0.229654154949E+04    0.68073E-04   -0.63165E-04  9160   0.308E-01
   1 F= -.22965415E+04 E0= -.22963863E+04  d E =-.310462E+00

  free  energy   TOTEN  =     -2296.54154949 eV
  energy  without entropy=    -2296.23108754  energy(sigma->0) =    -2296.38631851
```

It started from PET-OMat's structure, slightly shaken. In 14 steps F fell by 0.09 eV, E0 ended at −2296.3863 eV, and the largest force ended at 0.044 eV/Å. The relaxation and the second sampling of k took 287 min of wall time on 16 CPU cores.

Its atoms are Ge 1 to 8, Lu 9 to 55 and Au 56 to 63. These are the relaxed atoms nearest to the defect, and any others that moved far.

| Atom | From the defect (Å) | Offset x, y, z (Å) | Moved (Å) |
|---|---|---|---|
| Ge5 | 2.82 | −1.76 −1.44 −1.67 | 0.06 |
| Au63 | 2.82 | −1.77 0.99 1.96 | 0.06 |
| Lu43 | 3.25 | 1.00 2.97 −0.86 | 0.13 |
| Lu37 | 3.25 | 2.69 −1.39 1.18 | 0.13 |
| Lu41 | 3.27 | 0.90 −2.89 −1.23 | 0.13 |
| Au60 | 3.29 | 2.90 1.40 0.66 | 0.16 |
| Lu55 | 3.35 | −1.73 1.54 −2.42 | 0.17 |
| Lu28 | 3.37 | −0.10 −1.03 3.20 | 0.12 |
| Lu54 | 3.51 | 2.78 0.21 −2.14 | 0.05 |
| Lu38 | 3.55 | −1.81 −2.96 0.78 | 0.03 |
| Lu48 | 3.59 | −3.59 0.00 −0.01 | 0.03 |
| Lu47 | 3.67 | 1.03 2.24 2.72 | 0.03 |
| Lu51 | 4.14 | −0.08 −1.08 −3.99 | 0.13 |
| Lu53 | 4.31 | −1.80 3.74 1.16 | 0.07 |

E_defect − E_perfect = −2296.3863 − (−2335.8363) = 39.450 eV.

With the second sampling of k the same atoms gave this.

```
   1 F= -.22965266E+04 E0= -.22963750E+04  d E =-.303208E+00
```

There the difference is −2296.3750 − (−2335.8212) = 39.446 eV, which is the one used, as that mesh is denser. The error bar is √(0.004² + 0.001²), which is rounded to 0.01 eV.

Against the pure elements, E_f = 39.446 + (−37.293) = 2.15 ± 0.01 eV. It becomes 2.15 + (0.07) = 2.22 eV when fixed by the rival phases.

### The Lu-on-Ge antisite, on site Ge1

#### Charge 0

VASP printed this energy after each step of the relaxation, in eV, and then these last iterations.

```
   1 F= -.23557178E+04 E0= -.23555741E+04  d E =-.287504E+00
   1 F= -.23558288E+04 E0= -.23556855E+04  d E =-.235583E+04
   2 F= -.23558569E+04 E0= -.23557141E+04  d E =-.235586E+04
   3 F= -.23558738E+04 E0= -.23557309E+04  d E =-.235587E+04
   4 F= -.23558534E+04 E0= -.23557101E+04  d E =-.235585E+04
   5 F= -.23558892E+04 E0= -.23557460E+04  d E =-.235589E+04
   6 F= -.23558524E+04 E0= -.23557086E+04  d E =-.235585E+04
   7 F= -.23558948E+04 E0= -.23557512E+04  d E =-.235589E+04
   8 F= -.23558900E+04 E0= -.23557468E+04  d E =-.235589E+04
   9 F= -.23558973E+04 E0= -.23557540E+04  d E =-.235590E+04
  10 F= -.23558967E+04 E0= -.23557531E+04  d E =-.235590E+04
  11 F= -.23558989E+04 E0= -.23557554E+04  d E =-.235590E+04
  12 F= -.23558986E+04 E0= -.23557551E+04  d E =-.235590E+04
  13 F= -.23558995E+04 E0= -.23557560E+04  d E =-.235590E+04
  14 F= -.23558993E+04 E0= -.23557556E+04  d E =-.235590E+04
   1 F= -.23558997E+04 E0= -.23557561E+04  d E =-.287149E+00

       N       E                     dE             d eps       ncg     rms          rms(c)
...
DAV:   2    -0.235594269929E+04    0.10349E+00   -0.73244E-01 18688   0.128E+01    0.973E-01
DAV:   3    -0.235590099006E+04    0.41709E-01   -0.19430E-01 18592   0.518E+00    0.417E-01
DAV:   4    -0.235589904537E+04    0.19447E-02   -0.98154E-02 18128   0.167E+00    0.141E-01
DAV:   5    -0.235589988256E+04   -0.83719E-03   -0.15868E-02 18232   0.834E-01    0.116E-01
DAV:   6    -0.235589981821E+04    0.64347E-04   -0.25965E-03 15232   0.361E-01    0.856E-02
DAV:   7    -0.235589972341E+04    0.94802E-04   -0.87198E-04 10584   0.280E-01
   1 F= -.23558997E+04 E0= -.23557561E+04  d E =-.287149E+00

  free  energy   TOTEN  =     -2355.89972341 eV
  energy  without entropy=    -2355.61257429  energy(sigma->0) =    -2355.75614885
```

It started from PET-OMat's structure, slightly shaken. In 16 steps F fell by 0.18 eV, E0 ended at −2355.7562 eV, and the largest force ended at 0.031 eV/Å. The relaxation and the second sampling of k took 285 min of wall time on 16 CPU cores.

Its atoms are Ge 1 to 7, Lu 8 to 56 and Au 57 to 64. These are the relaxed atoms nearest to the defect, and any others that moved far.

| Atom | From the defect (Å) | Offset x, y, z (Å) | Moved (Å) |
|---|---|---|---|
| Lu32 (the defect's) | 0.00 | 0.00 0.00 0.00 | 0.48 |
| Lu52 | 2.96 | 2.13 0.67 −1.94 | 0.42 |
| Lu36 | 2.96 | −2.13 0.66 −1.94 | 0.42 |
| Lu37 | 3.00 | 0.00 −2.95 −0.55 | 0.31 |
| Lu33 | 3.13 | 1.75 1.53 2.09 | 0.07 |
| Lu49 | 3.13 | −1.75 1.53 2.09 | 0.07 |
| Lu39 | 3.23 | 0.00 −1.37 2.92 | 0.06 |
| Lu42 | 3.25 | 2.81 −1.47 0.72 | 0.14 |
| Lu43 | 3.26 | −2.82 −1.47 0.72 | 0.14 |
| Lu56 | 3.39 | 0.00 3.37 −0.42 | 0.19 |
| Au60 | 3.87 | 0.00 2.39 −3.04 | 0.09 |
| Lu14 | 4.28 | 0.00 −1.31 −4.07 | 0.20 |
| Lu21 | 4.63 | 2.74 −2.57 −2.71 | 0.08 |
| Lu22 | 4.65 | −2.75 −2.59 −2.70 | 0.07 |

E_defect − E_perfect = −2355.7562 − (−2335.8363) = −19.920 eV.

With the second sampling of k the same atoms gave this.

```
   1 F= -.23558764E+04 E0= -.23557354E+04  d E =-.281931E+00
```

There the difference is −2355.7354 − (−2335.8212) = −19.914 eV, which is the one used, as that mesh is denser. The error bar is √(0.006² + 0.000²), which is rounded to 0.01 eV.

Against the pure elements, E_f = −19.914 + (−13.784) − (−37.293) = 3.60 ± 0.01 eV. It becomes 3.60 + (−2.33) − (0.07) = 1.20 eV when fixed by the rival phases.

### The Lu-on-Au antisite, on site Au1

#### Charge 0

VASP printed this energy after each step of the relaxation, in eV, and then these last iterations.

```
   1 F= -.23193148E+04 E0= -.23191574E+04  d E =-.314806E+00
   1 F= -.23193955E+04 E0= -.23192406E+04  d E =-.231940E+04
   2 F= -.23194081E+04 E0= -.23192544E+04  d E =-.231941E+04
   3 F= -.23194207E+04 E0= -.23192675E+04  d E =-.231942E+04
   4 F= -.23194230E+04 E0= -.23192695E+04  d E =-.231942E+04
   5 F= -.23194257E+04 E0= -.23192728E+04  d E =-.231943E+04
   6 F= -.23194276E+04 E0= -.23192749E+04  d E =-.231943E+04
   7 F= -.23194291E+04 E0= -.23192768E+04  d E =-.231943E+04
   8 F= -.23194268E+04 E0= -.23192756E+04  d E =-.231943E+04
   9 F= -.23194309E+04 E0= -.23192792E+04  d E =-.231943E+04
   1 F= -.23194301E+04 E0= -.23192780E+04  d E =-.304312E+00
   1 F= -.23194324E+04 E0= -.23192808E+04  d E =-.303140E+00

       N       E                     dE             d eps       ncg     rms          rms(c)
...
DAV:   4    -0.231943051688E+04    0.74584E-02   -0.19102E-01 17992   0.399E+00    0.250E-01
DAV:   5    -0.231943279991E+04   -0.22830E-02   -0.42978E-02 19016   0.129E+00    0.217E-01
DAV:   6    -0.231943264049E+04    0.15942E-03   -0.61486E-03 15744   0.443E-01    0.148E-01
DAV:   7    -0.231943243673E+04    0.20376E-03   -0.22157E-03 14204   0.614E-01    0.808E-02
DAV:   8    -0.231943238155E+04    0.55178E-04   -0.14716E-03 13856   0.367E-01    0.378E-02
DAV:   9    -0.231943240013E+04   -0.18574E-04   -0.60163E-04  9640   0.271E-01
   1 F= -.23194324E+04 E0= -.23192808E+04  d E =-.303140E+00

  free  energy   TOTEN  =     -2319.43240013 eV
  energy  without entropy=    -2319.12925980  energy(sigma->0) =    -2319.28082996
```

It started from PET-OMat's structure, slightly shaken. In 12 steps F fell by 0.12 eV, E0 ended at −2319.2808 eV, and the largest force ended at 0.036 eV/Å. The relaxation and the second sampling of k took 266 min of wall time on 16 CPU cores.

Its atoms are Ge 1 to 8, Lu 9 to 57 and Au 58 to 64. These are the relaxed atoms nearest to the defect, and any others that moved far.

| Atom | From the defect (Å) | Offset x, y, z (Å) | Moved (Å) |
|---|---|---|---|
| Lu57 (the defect's) | 0.00 | 0.00 0.00 0.00 | 0.27 |
| Lu38 | 2.97 | 0.00 −2.95 0.32 | 0.19 |
| Lu21 | 2.98 | 1.97 1.02 1.98 | 0.30 |
| Lu48 | 2.98 | −1.97 1.02 1.98 | 0.30 |
| Lu17 | 3.17 | 1.77 1.81 −1.90 | 0.11 |
| Lu44 | 3.17 | −1.77 1.81 −1.90 | 0.11 |
| Lu33 | 3.19 | −2.80 −1.31 −0.82 | 0.10 |
| Lu25 | 3.19 | 2.80 −1.31 −0.82 | 0.10 |
| Lu55 | 3.24 | 0.00 −1.10 −3.04 | 0.06 |
| Lu53 | 3.79 | 0.00 3.75 0.60 | 0.13 |
| Lu31 | 4.20 | 0.00 −1.11 4.05 | 0.13 |
| Au60 | 4.29 | 0.00 2.70 3.33 | 0.01 |
| Lu28 | 4.35 | −2.78 −2.33 2.40 | 0.03 |
| Lu36 | 4.35 | 2.78 −2.34 2.40 | 0.02 |

E_defect − E_perfect = −2319.2808 − (−2335.8363) = 16.555 eV.

With the second sampling of k the same atoms gave this.

```
   1 F= -.23194055E+04 E0= -.23192577E+04  d E =-.295597E+00
```

There the difference is −2319.2577 − (−2335.8212) = 16.564 eV, which is the one used, as that mesh is denser. The error bar is √(0.008² + 0.001²), which is rounded to 0.01 eV.

Against the pure elements, E_f = 16.564 − (−37.293) + (−50.386) = 3.47 ± 0.01 eV. It becomes 3.47 − (0.07) + (−2.12) = 1.28 eV when fixed by the rival phases.

### The Au vacancy, on site Au2

#### Charge 0

VASP printed this energy after each step of the relaxation, in eV, and then these last iterations.

```
   1 F= -.22826386E+04 E0= -.22824785E+04  d E =-.320159E+00
   1 F= -.22826969E+04 E0= -.22825408E+04  d E =-.228270E+04
   2 F= -.22827349E+04 E0= -.22825782E+04  d E =-.228273E+04
   3 F= -.22827420E+04 E0= -.22825851E+04  d E =-.228274E+04
   4 F= -.22827419E+04 E0= -.22825854E+04  d E =-.228274E+04
   5 F= -.22827445E+04 E0= -.22825883E+04  d E =-.228274E+04
   6 F= -.22827098E+04 E0= -.22825541E+04  d E =-.228271E+04
   7 F= -.22827432E+04 E0= -.22825868E+04  d E =-.228274E+04
   8 F= -.22827448E+04 E0= -.22825882E+04  d E =-.228274E+04
   9 F= -.22827470E+04 E0= -.22825903E+04  d E =-.228275E+04
  10 F= -.22827470E+04 E0= -.22825903E+04  d E =-.228275E+04
  11 F= -.22827474E+04 E0= -.22825908E+04  d E =-.228275E+04
  12 F= -.22827475E+04 E0= -.22825908E+04  d E =-.228275E+04
   1 F= -.22827475E+04 E0= -.22825909E+04  d E =-.313195E+00

       N       E                     dE             d eps       ncg     rms          rms(c)
...
DAV:   3    -0.228274908157E+04    0.90237E-01   -0.33819E-01 18192   0.106E+01    0.547E-01
DAV:   4    -0.228274631728E+04    0.27643E-02   -0.13815E-01 18008   0.279E+00    0.163E-01
DAV:   5    -0.228274766889E+04   -0.13516E-02   -0.30254E-02 18384   0.161E+00    0.146E-01
DAV:   6    -0.228274767591E+04   -0.70198E-05   -0.62945E-03 16568   0.617E-01    0.111E-01
DAV:   7    -0.228274764517E+04    0.30739E-04   -0.18504E-03 12408   0.293E-01    0.748E-02
DAV:   8    -0.228274752783E+04    0.11734E-03   -0.80781E-04  9472   0.367E-01
   1 F= -.22827475E+04 E0= -.22825909E+04  d E =-.313195E+00

  free  energy   TOTEN  =     -2282.74752783 eV
  energy  without entropy=    -2282.43433291  energy(sigma->0) =    -2282.59093037
```

It started from PET-OMat's structure, slightly shaken. In 14 steps F fell by 0.11 eV, E0 ended at −2282.5909 eV, and the largest force ended at 0.059 eV/Å. The relaxation and the second sampling of k took 159 min of wall time on 16 CPU cores.

Its atoms are Ge 1 to 8, Lu 9 to 56 and Au 57 to 63. These are the relaxed atoms nearest to the defect, and any others that moved far.

| Atom | From the defect (Å) | Offset x, y, z (Å) | Moved (Å) |
|---|---|---|---|
| Lu56 | 2.56 | 0.00 −2.41 −0.87 | 0.33 |
| Lu35 | 2.64 | 1.70 0.85 −1.83 | 0.22 |
| Lu51 | 2.64 | −1.70 0.85 −1.83 | 0.22 |
| Lu54 | 2.71 | 0.00 −0.76 2.60 | 0.14 |
| Lu34 | 3.04 | −1.80 2.03 1.37 | 0.08 |
| Lu50 | 3.04 | 1.80 2.04 1.37 | 0.09 |
| Lu41 | 3.28 | −2.92 −1.29 0.75 | 0.10 |
| Lu44 | 3.28 | 2.92 −1.29 0.75 | 0.11 |
| Lu37 | 4.07 | 0.00 3.91 −1.15 | 0.03 |
| Ge7 | 4.30 | 0.00 2.43 3.55 | 0.01 |
| Ge3 | 4.33 | 0.00 2.40 −3.60 | 0.05 |
| Lu30 | 4.45 | 0.00 −0.69 −4.40 | 0.07 |
| Lu24 | 4.56 | 2.82 −2.14 −2.87 | 0.01 |
| Lu21 | 4.56 | −2.82 −2.14 −2.87 | 0.02 |

E_defect − E_perfect = −2282.5909 − (−2335.8363) = 53.245 eV.

With the second sampling of k the same atoms gave this.

```
   1 F= -.22827178E+04 E0= -.22825615E+04  d E =-.312634E+00
```

There the difference is −2282.5615 − (−2335.8212) = 53.260 eV, which is the one used, as that mesh is denser. The error bar is √(0.014² + 0.001²), which is rounded to 0.02 eV.

Against the pure elements, E_f = 53.260 + (−50.386) = 2.87 ± 0.02 eV. It becomes 2.87 + (−2.12) = 0.75 eV when fixed by the rival phases.

### The Au-on-Ge antisite, on site Ge1

#### Charge 0

VASP printed this energy after each step of the relaxation, in eV, and then these last iterations.

```
   1 F= -.23722608E+04 E0= -.23721086E+04  d E =-.304508E+00
   1 F= -.23723355E+04 E0= -.23721845E+04  d E =-.237234E+04
   2 F= -.23723533E+04 E0= -.23722048E+04  d E =-.237235E+04
   3 F= -.23723565E+04 E0= -.23722099E+04  d E =-.237236E+04
   4 F= -.23723653E+04 E0= -.23722188E+04  d E =-.237237E+04
   5 F= -.23723645E+04 E0= -.23722173E+04  d E =-.237236E+04
   6 F= -.23723725E+04 E0= -.23722258E+04  d E =-.237237E+04
   7 F= -.23723675E+04 E0= -.23722224E+04  d E =-.237237E+04
   8 F= -.23723755E+04 E0= -.23722296E+04  d E =-.237238E+04
   1 F= -.23723752E+04 E0= -.23722297E+04  d E =-.291026E+00
   1 F= -.23723762E+04 E0= -.23722308E+04  d E =-.290827E+00

       N       E                     dE             d eps       ncg     rms          rms(c)
...
DAV:   2    -0.237239346901E+04    0.20045E+00   -0.86611E-01 18416   0.820E+00    0.873E-01
DAV:   3    -0.237237773688E+04    0.15732E-01   -0.23929E-01 18488   0.572E+00    0.347E-01
DAV:   4    -0.237237560447E+04    0.21324E-02   -0.78758E-02 18360   0.268E+00    0.149E-01
DAV:   5    -0.237237622452E+04   -0.62005E-03   -0.16977E-02 18168   0.876E-01    0.115E-01
DAV:   6    -0.237237625685E+04   -0.32325E-04   -0.29200E-03 15480   0.357E-01    0.746E-02
DAV:   7    -0.237237619411E+04    0.62737E-04   -0.89903E-04 10496   0.385E-01
   1 F= -.23723762E+04 E0= -.23722308E+04  d E =-.290827E+00

  free  energy   TOTEN  =     -2372.37619411 eV
  energy  without entropy=    -2372.08536703  energy(sigma->0) =    -2372.23078057
```

It started from PET-OMat's structure, slightly shaken. In 11 steps F fell by 0.12 eV, E0 ended at −2372.2308 eV, and the largest force ended at 0.033 eV/Å. The relaxation and the second sampling of k took 284 min of wall time on 16 CPU cores.

Its atoms are Ge 1 to 7, Lu 8 to 55 and Au 56 to 64. These are the relaxed atoms nearest to the defect, and any others that moved far.

| Atom | From the defect (Å) | Offset x, y, z (Å) | Moved (Å) |
|---|---|---|---|
| Au60 (the defect's) | 0.00 | 0.00 0.00 0.00 | 0.25 |
| Lu36 | 2.82 | 0.00 −2.72 −0.74 | 0.30 |
| Lu51 | 2.86 | 1.87 0.79 −2.02 | 0.17 |
| Lu35 | 2.86 | −1.87 0.79 −2.02 | 0.17 |
| Lu48 | 2.88 | −1.76 1.58 1.64 | 0.21 |
| Lu32 | 2.89 | 1.77 1.59 1.64 | 0.20 |
| Lu38 | 2.92 | 0.00 −1.30 2.61 | 0.04 |
| Lu41 | 3.17 | 2.81 −1.39 0.50 | 0.12 |
| Lu42 | 3.18 | −2.81 −1.39 0.50 | 0.12 |
| Lu55 | 3.54 | 0.00 3.48 −0.67 | 0.14 |
| Au59 | 4.31 | 0.00 2.68 −3.38 | 0.06 |
| Au64 | 4.49 | 0.00 2.54 3.70 | 0.14 |
| Lu14 | 4.65 | 0.00 −1.22 −4.49 | 0.08 |
| Lu21 | 4.73 | 2.73 −2.44 −3.00 | 0.09 |

E_defect − E_perfect = −2372.2308 − (−2335.8363) = −36.394 eV.

With the second sampling of k the same atoms gave this.

```
   1 F= -.23723562E+04 E0= -.23722141E+04  d E =-.284185E+00
```

There the difference is −2372.2141 − (−2335.8212) = −36.393 eV, which is the one used, as that mesh is denser. The error bar is √(0.002² + 0.001²), which is rounded to 0.01 eV.

Against the pure elements, E_f = −36.393 + (−13.784) − (−50.386) = 0.21 ± 0.01 eV. It becomes 0.21 + (−2.33) − (−2.12) = 0.00 eV when fixed by the rival phases.

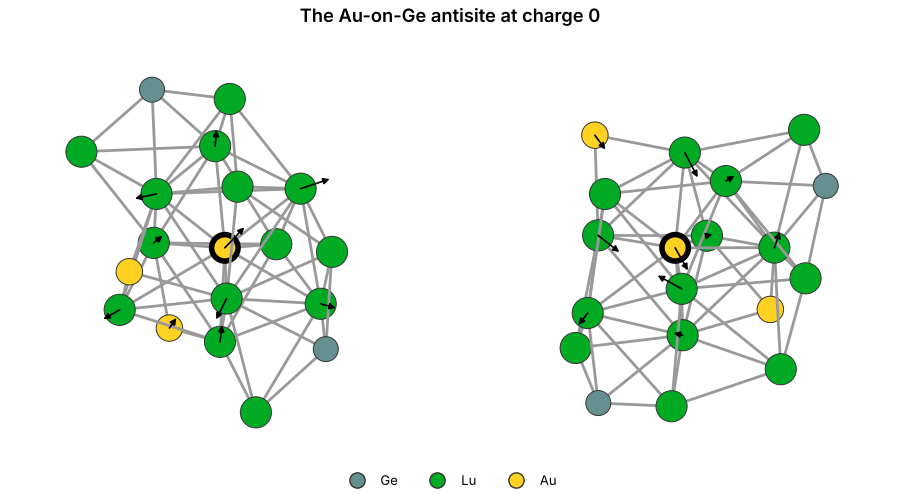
The relaxed atoms within 5.1 Å of the Au-on-Ge antisite at charge 0, in two views. The defect's own atom has a thick black ring. An arrow starts at an atom's new place and shows the move that brought it there, 4 times enlarged, where that is over 0.1 Å.

### The Au-on-Lu antisite, on site Lu1

#### Charge 0

VASP printed this energy after each step of the relaxation, in eV, and then these last iterations.

```
   1 F= -.23493772E+04 E0= -.23492259E+04  d E =-.302468E+00
   1 F= -.23494481E+04 E0= -.23492974E+04  d E =-.234945E+04
   2 F= -.23494642E+04 E0= -.23493121E+04  d E =-.234946E+04
   3 F= -.23494566E+04 E0= -.23493036E+04  d E =-.234946E+04
   4 F= -.23494808E+04 E0= -.23493288E+04  d E =-.234948E+04
   5 F= -.23494825E+04 E0= -.23493314E+04  d E =-.234948E+04
   6 F= -.23494850E+04 E0= -.23493336E+04  d E =-.234948E+04
   7 F= -.23494796E+04 E0= -.23493284E+04  d E =-.234948E+04
   8 F= -.23494722E+04 E0= -.23493211E+04  d E =-.234947E+04
   9 F= -.23494758E+04 E0= -.23493245E+04  d E =-.234948E+04
  10 F= -.23494839E+04 E0= -.23493326E+04  d E =-.234948E+04
  11 F= -.23494848E+04 E0= -.23493337E+04  d E =-.234948E+04
  12 F= -.23494880E+04 E0= -.23493368E+04  d E =-.234949E+04
   1 F= -.23494881E+04 E0= -.23493367E+04  d E =-.302765E+00

       N       E                     dE             d eps       ncg     rms          rms(c)
...
DAV:   4    -0.234948574303E+04    0.76103E-02   -0.24809E-01 17904   0.424E+00    0.263E-01
DAV:   5    -0.234948853881E+04   -0.27958E-02   -0.58165E-02 18856   0.207E+00    0.239E-01
DAV:   6    -0.234948839480E+04    0.14401E-03   -0.10237E-02 16576   0.723E-01    0.167E-01
DAV:   7    -0.234948817582E+04    0.21898E-03   -0.38531E-03 15312   0.524E-01    0.852E-02
DAV:   8    -0.234948808944E+04    0.86381E-04   -0.17285E-03 11888   0.474E-01    0.365E-02
DAV:   9    -0.234948810939E+04   -0.19951E-04   -0.90827E-04  9344   0.262E-01
   1 F= -.23494881E+04 E0= -.23493367E+04  d E =-.302765E+00

  free  energy   TOTEN  =     -2349.48810939 eV
  energy  without entropy=    -2349.18534408  energy(sigma->0) =    -2349.33672673
```

It started from PET-OMat's structure, slightly shaken. In 14 steps F fell by 0.11 eV, E0 ended at −2349.3367 eV, and the largest force ended at 0.046 eV/Å. The relaxation and the second sampling of k took 151 min of wall time on 16 CPU cores.

Its atoms are Ge 1 to 8, Lu 9 to 55 and Au 56 to 64. These are the relaxed atoms nearest to the defect, and any others that moved far.

| Atom | From the defect (Å) | Offset x, y, z (Å) | Moved (Å) |
|---|---|---|---|
| Au60 (the defect's) | 0.00 | 0.00 0.00 0.00 | 0.36 |
| Ge5 | 2.87 | −2.04 −1.41 −1.44 | 0.06 |
| Lu37 | 3.02 | 2.39 −1.29 1.32 | 0.17 |
| Au64 | 3.06 | −2.02 0.99 2.08 | 0.14 |
| Lu54 | 3.08 | 2.44 0.20 −1.86 | 0.06 |
| Lu41 | 3.08 | 0.61 −2.84 −1.02 | 0.13 |
| Lu43 | 3.13 | 0.72 2.98 −0.62 | 0.16 |
| Au61 | 3.21 | 2.70 1.49 0.87 | 0.25 |
| Lu55 | 3.28 | −1.99 1.58 −2.08 | 0.26 |
| Lu28 | 3.52 | −0.37 −1.01 3.35 | 0.17 |
| Lu47 | 3.71 | 0.78 2.22 2.87 | 0.11 |
| Lu38 | 3.73 | −2.09 −2.93 1.00 | 0.04 |
| Lu51 | 3.88 | −0.34 −1.02 −3.73 | 0.07 |
| Lu48 | 3.91 | −3.91 0.03 0.22 | 0.02 |

E_defect − E_perfect = −2349.3367 − (−2335.8363) = −13.500 eV.

With the second sampling of k the same atoms gave this.

```
   1 F= -.23494679E+04 E0= -.23493206E+04  d E =-.294564E+00
```

There the difference is −2349.3206 − (−2335.8212) = −13.499 eV, which is the one used, as that mesh is denser. The error bar is √(0.001² + 0.001²), which is rounded to 0.01 eV.

Against the pure elements, E_f = −13.499 + (−37.293) − (−50.386) = −0.41 ± 0.01 eV. It becomes −0.41 + (0.07) − (−2.12) = 1.78 eV when fixed by the rival phases.

## All the formation energies

| Defect | fixed by the rival phases (eV) | Error bar (eV) |
|---|---|---|
| Ge vacancy | 0.42 | 0.01 |
| Ge-on-Lu antisite | 2.30 | 0.01 |
| Ge-on-Au antisite | 0.14 | 0.01 |
| Lu vacancy | 2.22 | 0.01 |
| Lu-on-Ge antisite | 1.20 | 0.01 |
| Lu-on-Au antisite | 1.28 | 0.01 |
| Au vacancy | 0.75 | 0.02 |
| Au-on-Ge antisite | 0.00 | 0.01 |
| Au-on-Lu antisite | 1.78 | 0.01 |

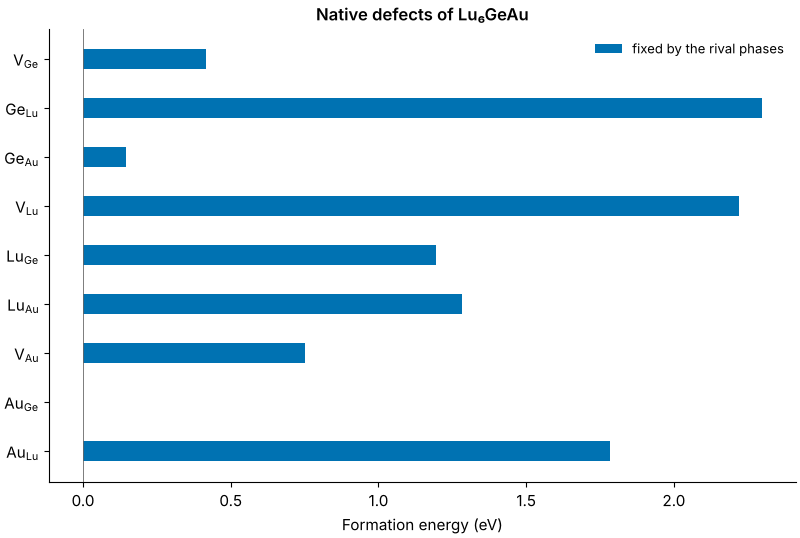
Each defect's formation energy at the chemical potentials that the neighbouring phases fix. V is a vacancy. A pair of elements is an atom of the first on a site of the second.

## Disorder that keeps the composition

A set of defects that keeps the composition has an energy that depends on no chemical potential. Its members are far apart. In its error bar their changes with k add with their signs.

| Set | Defects | Their E_f against the pure elements (eV) | Sum (eV) | For each defect (eV) |
|---|---|---|---|---|
| Ge–Au exchange | Ge-on-Au antisite, Au-on-Ge antisite | (−0.07) + (0.21) | 0.14 ± 0.01 | 0.07 |
| Lu–Au exchange | Lu-on-Au antisite, Au-on-Lu antisite | (3.47) + (−0.41) | 3.06 ± 0.01 | 1.53 |
| Ge–Lu exchange | Ge-on-Lu antisite, Lu-on-Ge antisite | (−0.10) + (3.60) | 3.49 ± 0.01 | 1.75 |
| Schottky set | Au vacancy, Ge vacancy, 6 × Lu vacancy | (2.87) + (2.75) + 6 × (2.15), with 8 atoms returned to the crystal at −0.506 each | 14.49 ± 0.01 | 1.81 |

## Limits

The supercell has 64 atoms, and no larger one was tried. Each kind was calculated on one site, from one start. Clusters and impurities are left out, so the cheapest defect is only that among defects of single atoms. The error bars cover the k-points, and the unfinished relaxation, and leave out the cell's size, the functional and any lower minimum that no start found. Only one of the polymorph's orderings was used, and it stands for orderings with 87% of the weight at 300 K.
